# Growing a film: the amorphous limit and substrates: Lu6GeAu, polymorph F1

Lu6GeAu is treated as an alloy, with no charges.

Five copies of S1, of 96 atoms each, were melted in the learned potential at 3200 K, which is superheated and no melting point, and held there for 8 ps. Each liquid was relaxed as it stood, and also cooled from 2400 to 640 K at 55 K/ps and then relaxed.

To melt it, the crystal was expanded and heated in steps. The slowest element's mean square displacement in each step, as the median of the five, and then in each held liquid over its second half:
```
1200 K  0.33 Å²
1600 K  0.45 Å²
2000 K  0.95 Å²
2500 K  2.86 Å²
3200 K  9.10 Å²
in the liquids: 14.7 14.0 14.9 14.8 12.9 Å²
```

Energies in meV/atom at 0 K. Strongest Bragg peak (S1 has 0.52; above 0.5 not counted as a glass).
```
melt  quench   E - E(S1)  V/V(S1)  Bragg peak
   1  at once      +89.7     1.00        0.30
   2  at once     +120.2     1.00        0.17
   3  at once     +110.8     1.00        0.16
   4  at once     +119.5     1.01        0.13
   5  at once     +122.1     1.00        0.16
   1  cooled       +86.4     1.00        0.20
   2  cooled       +84.4     1.00        0.18
   3  cooled      +101.4     1.00        0.20
   4  cooled       +98.2     1.00        0.17
   5  cooled       +92.3     1.00        0.18
at once: 5 glasses, lowest +89.7, mean +112.5, standard deviation 13.4
cooled: 5 glasses, lowest +84.4, mean +92.5, standard deviation 7.3
```

The samples are small and were cooled in picoseconds, so a real amorphous film would lie lower, and the limit is an upper bound. The standard deviation is between melts, and leaves out the error of the potential. Only lattices were compared, with nothing calculated of the interface or of reactions at it. Matches in large cells often arise by chance.

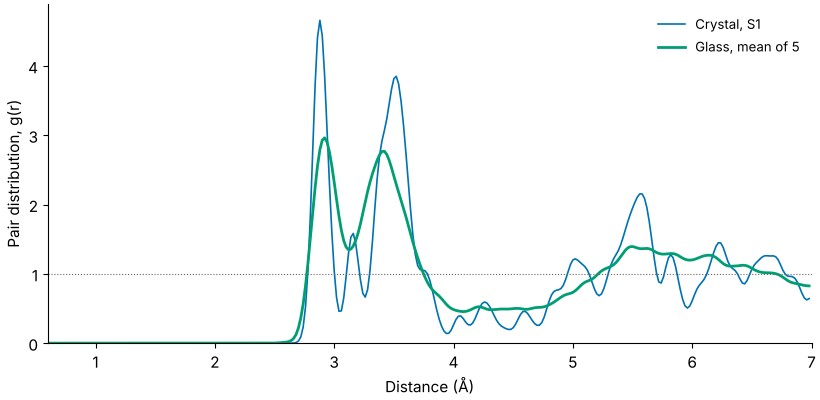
The pair distribution of all atoms in S1 and in the cooled glasses, broadened by 0.05 Å.

Each close polymorph's matches follow. Planes are indexed in the conventional cell on the first line, and a positive strain stretches the film.

```
F1: Pmc2_1, a b c 9.162 12.468 7.193, angles 90.0 90.0 90.0, from DFT, at this ordering's positions with shared sites taken as one
substrate  face        film plane  cells, film:substrate  area (Å²)  film's strains (%)
InP        (1 1 1)     (1 0 0)                       1:6       90.0  +0.23 +0.15
Pt         (1 1 1)     (1 0 0)                      1:14       93.6  +2.18 +2.10
MgO        (1 1 0)     (1 1 0)                       1:9      111.5  +0.81 -0.58
substrates that match: 3 of 29
```

```
F2: C2/c, a b c 11.376 12.057 9.662, angles 90.0 112.9 90.0, from DFT, at this ordering's positions with shared sites taken as one
substrate  face        film plane  cells, film:substrate  area (Å²)  film's strains (%)
MgO        (0 0 1)     (2 0 -1)                     1:12      105.2  -1.78 -2.43
substrates that match: 1 of 29
```

```
F3: C2, a b c 16.243 5.898 11.111, angles 90.0 130.6 90.0, from DFT, at this ordering's positions with shared sites taken as one
substrate  face        film plane  cells, film:substrate  area (Å²)  film's strains (%)
MgO        (1 1 0)     (2 0 -1)                      1:4       49.6  +0.38 -1.27
InP        (1 1 0)     (1 0 -1)                      1:3       73.5  +1.18 -0.19
KCl        (0 0 1)     (1 1 -1)                      1:4       77.6  +2.21 -2.08
NaCl       (0 0 1)     (1 1 -1)                      1:5       77.0  +1.82 -2.46
Cu         (1 1 1)     (1 1 0)                      1:14       76.9  +2.49 -1.23
substrates that match: 5 of 29
```

```
S152: Cm, a b c 11.886 3.874 27.123, angles 90.0 100.3 90.0, from DFT
substrate  face        film plane  cells, film:substrate  area (Å²)  film's strains (%)
LiF        (0 0 1)     (0 0 1)                       1:3       23.7  +2.65 +0.38
NaCl       (0 0 1)     (0 0 1)                       2:3       46.2  +1.31 -0.92
SrTiO3     (0 0 1)     (0 0 1)                       2:3       45.6  +0.59 -1.64
KTaO3      (0 0 1)     (0 0 1)                       2:3       47.6  +2.78 +0.51
GaP        (0 0 1)     (0 0 1)                       2:3       44.4  -0.73 -2.92
Si         (0 0 1)     (1 0 0)                       1:7      103.4  -0.82 -0.82
substrates that match: 7 of 29, the first 6 shown
```

Those substrates' conventional cells, in Å, as relaxed in r²SCAN+rVV10:
```
InP      F-43m     5.887 5.887 5.887
Pt       Fm-3m     3.929 3.929 3.929
MgO      Fm-3m     4.187 4.187 4.187
KCl      Fm-3m     6.230 6.230 6.230
NaCl     Fm-3m     5.551 5.551 5.551
Cu       Fm-3m     3.561 3.561 3.561
LiF      Fm-3m     3.977 3.977 3.977
SrTiO3   Pm-3m     3.897 3.897 3.897
KTaO3    Pm-3m     3.982 3.982 3.982
GaP      F-43m     5.439 5.439 5.439
Si       Fd-3m     5.434 5.434 5.434
```
